# Thermoelectric transport: Ba3Sr2PbSe6O18, polymorph F1

The bands are VASP's, in r²SCAN, with a Hubbard U where the polymorph has one.

The nominal charges in Ba3Sr2PbSe6O18 are Ba +2, Sr +2, Pb +2, Se +4 and O -2.

## Thermoelectric transport in Ba3Sr2PbSe6O18 (F1)

The values are those of one ordering, F1-1, which stands for 42% of the polymorph at 300 K. The other orderings are left out, and so is the scattering by disorder. The bands, and any rates of scattering, are those of the calculation of the carriers.

### From the bands alone

The Seebeck coefficient S is the mean entropy that a carrier takes with it, over its charge. It depends on how the time between collisions changes with energy, and not on its size, so with few carriers, all of one kind, the bands nearly settle it. Rigid bands are filled to each doping. Two simple models show how much it hangs on the scattering: one time for all carriers, and a rate in proportion to the density of states, as sound waves give. σ/τ is the conductivity for each second of that one time. A mean S is tr(σS)/tr σ, in which each direction counts by its conductivity, so off-diagonal terms can put it outside the three entries shown. The second model's rate can turn the sign of S, which is that model's doing and no prediction. Where heat excites about as many carriers as the doping gives, electrons and holes cancel in S, which then hangs on the gap and on the ratio of their times.

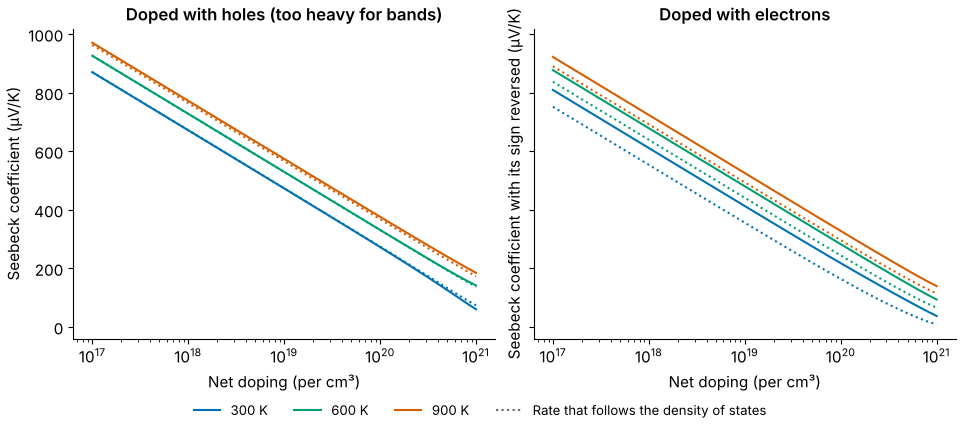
The Seebeck coefficient of Ba3Sr2PbSe6O18 (F1) from its bands alone, for grains side by side. Solid lines give every carrier the same time between collisions, and dotted ones a rate of scattering in proportion to the density of states. Where the carriers are too heavy for bands, the values are only formal.

With holes, which are too heavy for band transport, so that these are formal values, BoltzTraP2's sums give the following, with S in μV/K:

| T (K) | Net doping per cm³ | Fermi level into the band (eV) | S xx | S yy | S zz | Mean S | Mean S in the second model | σ/τ (S/(m s)) |
| --- | --- | --- | --- | --- | --- | --- | --- | --- |
| 300 | 10¹⁷ | −0.223 | +870 | +863 | +894 | +870 | +870 | 2.96×10¹⁴ |
| 300 | 3×10¹⁷ | −0.195 | +776 | +768 | +800 | +775 | +776 | 8.88×10¹⁴ |
| 300 | 10¹⁸ | −0.164 | +672 | +665 | +696 | +672 | +672 | 2.96×10¹⁵ |
| 300 | 3×10¹⁸ | −0.135 | +577 | +570 | +602 | +577 | +577 | 8.87×10¹⁵ |
| 300 | 10¹⁹ | −0.104 | +473 | +466 | +498 | +473 | +474 | 2.95×10¹⁶ |
| 300 | 3×10¹⁹ | −0.075 | +378 | +371 | +403 | +378 | +379 | 8.80×10¹⁶ |
| 300 | 10²⁰ | −0.043 | +273 | +265 | +297 | +273 | +274 | 2.87×10¹⁷ |
| 300 | 3×10²⁰ | −0.010 | +175 | +166 | +198 | +174 | +178 | 8.05×10¹⁷ |
| 300 | 10²¹ | +0.040 | +64 | +50 | +81 | +60 | +74 | 1.95×10¹⁸ |
| 600 | 10¹⁷ | −0.482 | +929 | +918 | +946 | +926 | +926 | 1.96×10¹⁴ |
| 600 | 3×10¹⁷ | −0.426 | +834 | +823 | +852 | +832 | +831 | 5.88×10¹⁴ |
| 600 | 10¹⁸ | −0.363 | +730 | +720 | +748 | +728 | +728 | 1.96×10¹⁵ |
| 600 | 3×10¹⁸ | −0.306 | +636 | +625 | +654 | +633 | +633 | 5.88×10¹⁵ |
| 600 | 10¹⁹ | −0.244 | +532 | +521 | +550 | +530 | +529 | 1.96×10¹⁶ |
| 600 | 3×10¹⁹ | −0.187 | +437 | +427 | +455 | +435 | +435 | 5.84×10¹⁶ |
| 600 | 10²⁰ | −0.123 | +334 | +323 | +352 | +331 | +331 | 1.92×10¹⁷ |
| 600 | 3×10²⁰ | −0.061 | +240 | +229 | +257 | +238 | +237 | 5.49×10¹⁷ |
| 600 | 10²¹ | +0.019 | +144 | +133 | +158 | +142 | +137 | 1.57×10¹⁸ |
| 900 | 10¹⁷ | −0.756 | +974 | +962 | +985 | +971 | +963 | 1.57×10¹⁴ |
| 900 | 3×10¹⁷ | −0.670 | +880 | +868 | +891 | +876 | +868 | 4.71×10¹⁴ |
| 900 | 10¹⁸ | −0.577 | +776 | +764 | +787 | +772 | +764 | 1.57×10¹⁵ |
| 900 | 3×10¹⁸ | −0.492 | +682 | +669 | +692 | +678 | +670 | 4.71×10¹⁵ |
| 900 | 10¹⁹ | −0.398 | +578 | +565 | +589 | +574 | +566 | 1.57×10¹⁶ |
| 900 | 3×10¹⁹ | −0.313 | +483 | +471 | +494 | +479 | +471 | 4.69×10¹⁶ |
| 900 | 10²⁰ | −0.218 | +380 | +368 | +390 | +376 | +368 | 1.55×10¹⁷ |
| 900 | 3×10²⁰ | −0.128 | +287 | +274 | +296 | +283 | +274 | 4.52×10¹⁷ |
| 900 | 10²¹ | −0.018 | +189 | +177 | +195 | +185 | +173 | 1.38×10¹⁸ |

With four different tenths of the k-points left out of the fit, the mean S at 300 K and 10¹⁹ holes per cm³ is +472.7, +472.6, +471.2 and +471.9.

With electrons, BoltzTraP2's sums give the following, with S in μV/K:

| T (K) | Net doping per cm³ | Fermi level into the band (eV) | S xx | S yy | S zz | Mean S | Mean S in the second model | σ/τ (S/(m s)) |
| --- | --- | --- | --- | --- | --- | --- | --- | --- |
| 300 | 10¹⁷ | −0.188 | −803 | −807 | −819 | −809 | −752 | 1.28×10¹⁵ |
| 300 | 3×10¹⁷ | −0.160 | −709 | −713 | −724 | −715 | −657 | 3.83×10¹⁵ |
| 300 | 10¹⁸ | −0.129 | −605 | −609 | −620 | −611 | −554 | 1.28×10¹⁶ |
| 300 | 3×10¹⁸ | −0.100 | −510 | −515 | −526 | −516 | −459 | 3.82×10¹⁶ |
| 300 | 10¹⁹ | −0.069 | −407 | −411 | −422 | −413 | −356 | 1.27×10¹⁷ |
| 300 | 3×10¹⁹ | −0.039 | −313 | −318 | −329 | −319 | −263 | 3.74×10¹⁷ |
| 300 | 10²⁰ | −0.005 | −213 | −217 | −228 | −218 | −164 | 1.18×10¹⁸ |
| 300 | 3×10²⁰ | +0.032 | −127 | −131 | −139 | −129 | −80 | 3.04×10¹⁸ |
| 300 | 10²¹ | +0.090 | −49 | −46 | −40 | −37 | −8 | 6.15×10¹⁸ |
| 600 | 10¹⁷ | −0.439 | −887 | −882 | −879 | −877 | −837 | 7.14×10¹⁴ |
| 600 | 3×10¹⁷ | −0.382 | −792 | −788 | −785 | −782 | −743 | 2.14×10¹⁵ |
| 600 | 10¹⁸ | −0.320 | −689 | −684 | −681 | −679 | −639 | 7.14×10¹⁵ |
| 600 | 3×10¹⁸ | −0.263 | −594 | −589 | −586 | −584 | −544 | 2.14×10¹⁶ |
| 600 | 10¹⁹ | −0.200 | −491 | −486 | −483 | −480 | −441 | 7.11×10¹⁶ |
| 600 | 3×10¹⁹ | −0.143 | −396 | −391 | −388 | −386 | −347 | 2.11×10¹⁷ |
| 600 | 10²⁰ | −0.078 | −294 | −288 | −284 | −283 | −244 | 6.80×10¹⁷ |
| 600 | 3×10²⁰ | −0.015 | −204 | −196 | −190 | −190 | −154 | 1.85×10¹⁸ |
| 600 | 10²¹ | +0.069 | −116 | −100 | −87 | −94 | −66 | 4.54×10¹⁸ |
| 900 | 10¹⁷ | −0.707 | −941 | −926 | −919 | −922 | −890 | 4.93×10¹⁴ |
| 900 | 3×10¹⁷ | −0.621 | −846 | −831 | −825 | −827 | −796 | 1.48×10¹⁵ |
| 900 | 10¹⁸ | −0.528 | −743 | −728 | −721 | −724 | −692 | 4.93×10¹⁵ |
| 900 | 3×10¹⁸ | −0.443 | −648 | −633 | −626 | −629 | −597 | 1.48×10¹⁶ |
| 900 | 10¹⁹ | −0.349 | −544 | −529 | −523 | −525 | −494 | 4.91×10¹⁶ |
| 900 | 3×10¹⁹ | −0.263 | −450 | −435 | −428 | −431 | −399 | 1.47×10¹⁷ |
| 900 | 10²⁰ | −0.168 | −347 | −331 | −324 | −328 | −296 | 4.78×10¹⁷ |
| 900 | 3×10²⁰ | −0.077 | −256 | −238 | −231 | −235 | −205 | 1.35×10¹⁸ |
| 900 | 10²¹ | +0.037 | −163 | −140 | −132 | −139 | −114 | 3.68×10¹⁸ |

With four different tenths of the k-points left out of the fit, the mean S at 300 K and 10¹⁹ electrons per cm³ is −411.0, −411.9, −411.5 and −411.5.

### With calculated scattering

The power factor S²σ needs the time between collisions, which the calculation of the mobility gave state by state. The figure of merit is zT = S²σT/(κₑ + κₗ), where κₑ is the heat that the carriers conduct and κₗ the lattice's. The means are for grains side by side, which is the most that a polycrystal can conduct. In their Seebeck coefficient each direction counts by its conductivity, whereas AMSET's printout, shown with the mobility, has the plain mean. By convention here, the highest power factor is sought only where the Seebeck coefficient is at least 100 μV/K in size, and the highest zT at any doping. L = κₑ/σT is the Lorenz number, which tends to π²k²/3e² in a metal. The lattice's conductivity is the polymorph's mean from its phonons in the learned potential, with that calculation's limits, which grow when it is hot: 0.70 W/(m K) at 300 K, 0.65 W/(m K) at 600 K and 0.61 W/(m K) at 900 K.

With electrons at 300 K, the tensors that AMSET returned give:

| Electrons per cm³ | σ (S/cm) | S (μV/K) | S²σ (μW/(cm K²)) | κₑ (W/(m K)) | L (10⁻⁸ V²/K²) | zT |
| --- | --- | --- | --- | --- | --- | --- |
| 3×10¹⁷ | 0.0418 | −687 | 0.0197 | 1.32×10⁻⁵ | 1.05 | 8.4×10⁻⁴ |
| 10¹⁸ | 0.138 | −584 | 0.0471 | 4.36×10⁻⁵ | 1.05 | 0.0020 |
| 3×10¹⁸ | 0.408 | −490 | 0.0980 | 1.29×10⁻⁴ | 1.05 | 0.0042 |
| 10¹⁹ | 1.32 | −388 | 0.199 | 4.19×10⁻⁴ | 1.06 | 0.0085 |
| 3×10¹⁹ | 3.78 | −296 | 0.331 | 0.00122 | 1.07 | 0.014 |
| 10²⁰ | 11.2 | −198 | 0.441 | 0.00375 | 1.11 | 0.019 |
| 3×10²⁰ | 26.4 | −116 | 0.355 | 0.00954 | 1.21 | 0.015 |
| 10²¹ | 47.7 | −38 | 0.0690 | 0.0228 | 1.59 | 0.0028 |

The power factor peaks, between those rows, at 0.443 μW/(cm K²), with 1.2×10²⁰ electrons per cm³ and S = −182 μV/K. The coarser mesh gives 0.449. The figure of merit peaks, between those rows, at 0.0188, with 1.2×10²⁰ electrons per cm³ and S = −182 μV/K. The coarser mesh gives 0.0190. The best row has zT = 4.41×10⁻⁵ W/(m K²) × 300 K / (0.00375 + 0.704) W/(m K) = 0.019.

With electrons at 600 K, the tensors that AMSET returned give:

| Electrons per cm³ | σ (S/cm) | S (μV/K) | S²σ (μW/(cm K²)) | κₑ (W/(m K)) | L (10⁻⁸ V²/K²) | zT |
| --- | --- | --- | --- | --- | --- | --- |
| 3×10¹⁷ | 0.00996 | −776 | 0.00599 | 6.23×10⁻⁶ | 1.04 | 5.6×10⁻⁴ |
| 10¹⁸ | 0.0331 | −672 | 0.0149 | 2.05×10⁻⁵ | 1.04 | 0.0014 |
| 3×10¹⁸ | 0.0985 | −578 | 0.0329 | 6.12×10⁻⁵ | 1.04 | 0.0031 |
| 10¹⁹ | 0.324 | −474 | 0.0728 | 2.02×10⁻⁴ | 1.04 | 0.0068 |
| 3×10¹⁹ | 0.948 | −380 | 0.137 | 5.97×10⁻⁴ | 1.05 | 0.013 |
| 10²⁰ | 2.99 | −278 | 0.231 | 0.00195 | 1.09 | 0.021 |
| 3×10²⁰ | 7.92 | −188 | 0.279 | 0.00569 | 1.20 | 0.026 |
| 10²¹ | 18.7 | −99 | 0.183 | 0.0180 | 1.60 | 0.017 |

The power factor peaks, between those rows, at 0.279 μW/(cm K²), with 2.8×10²⁰ electrons per cm³ and S = −194 μV/K. The coarser mesh gives 0.288. The figure of merit peaks, between those rows, at 0.0257, with 2.8×10²⁰ electrons per cm³ and S = −194 μV/K. The coarser mesh gives 0.0265. The best row has zT = 2.79×10⁻⁵ W/(m K²) × 600 K / (0.00569 + 0.646) W/(m K) = 0.026.

With electrons at 900 K, the tensors that AMSET returned give:

| Electrons per cm³ | σ (S/cm) | S (μV/K) | S²σ (μW/(cm K²)) | κₑ (W/(m K)) | L (10⁻⁸ V²/K²) | zT |
| --- | --- | --- | --- | --- | --- | --- |
| 3×10¹⁷ | 0.00446 | −831 | 0.00308 | 5.15×10⁻⁶ | 1.28 | 4.6×10⁻⁴ |
| 10¹⁸ | 0.0148 | −727 | 0.00784 | 1.69×10⁻⁵ | 1.27 | 0.0012 |
| 3×10¹⁸ | 0.0442 | −633 | 0.0177 | 5.06×10⁻⁵ | 1.27 | 0.0026 |
| 10¹⁹ | 0.146 | −529 | 0.0408 | 1.67×10⁻⁴ | 1.27 | 0.0060 |
| 3×10¹⁹ | 0.431 | −435 | 0.0814 | 4.97×10⁻⁴ | 1.28 | 0.012 |
| 10²⁰ | 1.39 | −332 | 0.153 | 0.00164 | 1.31 | 0.023 |
| 3×10²⁰ | 3.86 | −241 | 0.224 | 0.00486 | 1.40 | 0.033 |
| 10²¹ | 10.5 | −150 | 0.236 | 0.0159 | 1.68 | 0.034 |

The power factor peaks, between those rows, at 0.245 μW/(cm K²), with 6.2×10²⁰ electrons per cm³ and S = −185 μV/K. The coarser mesh gives 0.252. The figure of merit peaks, between those rows, at 0.0357, with 6.2×10²⁰ electrons per cm³ and S = −185 μV/K. The coarser mesh gives 0.0367. The best row has zT = 2.36×10⁻⁵ W/(m K²) × 900 K / (0.0159 + 0.608) W/(m K) = 0.034.

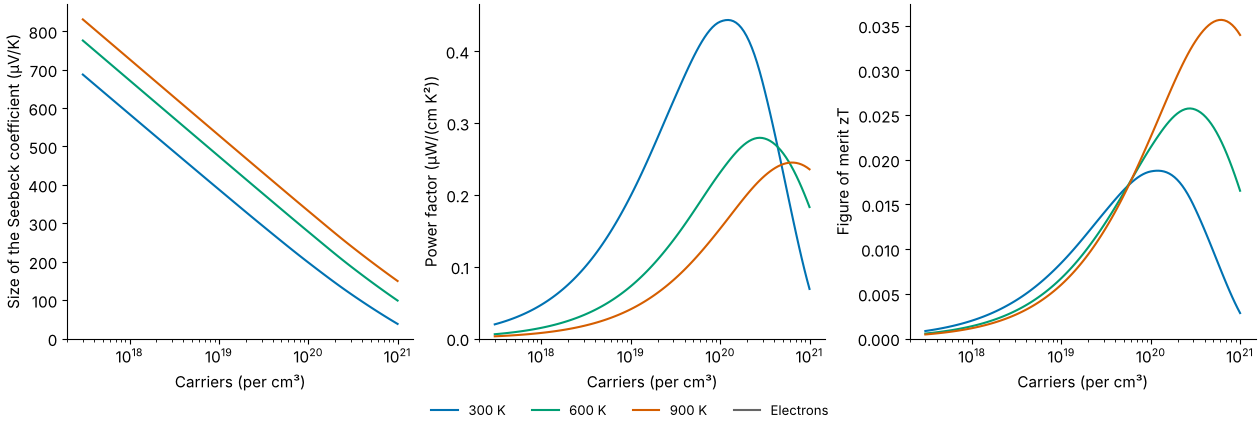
The Seebeck coefficient, power factor and figure of merit of Ba3Sr2PbSe6O18 (F1) against doping, for grains side by side, with calculated scattering rates. Each curve ends at 10²¹ per cm³, or sooner where the Fermi level lies too deep in the band for these sums. The free path is too short for the Boltzmann equation for electrons at 300, 600 and 900 K.

### Limits

The error bar on a Seebeck coefficient from the bands alone is its largest change when a tenth of the k-points is left out of the fit. An error bar on a value with calculated scattering is its change on a coarser mesh. That covers the sampling alone, and not the functional or the model. The electrons' coupling to polar phonons is α = 9.9, and AMSET's rates are only of the first order in it, so their mobility from the Boltzmann equation is rough. Along (0.74, 0.49, 0.46) the electrons' mass is over 3, so their motion that way would be by hopping, and band transport's values along it aren't to be believed. At 300, 600 and 900 K the electrons' free path is no more than an atomic spacing, so the Boltzmann equation fails there, with all that rests on it. Spin–orbit coupling is left out of F1-1, though heavy elements make up much of a band edge in the run that relaxed the cell, so that side's mass is uncertain. No power factor is given for holes. The holes' conductivity mass is over 3 electron masses, so they would go only about an atomic spacing between collisions, and band transport doesn't describe them. The holes are so heavy that they may hop, and the Seebeck coefficient of a band then doesn't apply. The error bar on zT also has that of the lattice's conductivity, 19% at 300 K and taken as the same share when hot, added in quadrature. A power factor is only as good as the mobility, whose limits it shares, and so is zT. The bands are taken as rigid, and as they are at 0 K. Whether the crystal can be doped so far, or survives these temperatures, isn't decided here.
